# The statistical mechanics of V2CrGeF20

The nominal charges in V2CrGeF20 are V +5, Cr +6, Ge +4 and F -1. This works out the orderings within each of its polymorphs, which polymorph is lowest at each temperature, and whether it would split into other compounds. These energies come from a learned interatomic potential, not from DFT, and are for static structures at zero pressure. Heights are in meV per atom above the lowest state that the search found. A structure is given by its space group, its conventional cell in Å and degrees, and one atom of each site, with its Wyckoff position and fractional coordinates. Wave vectors and meshes refer to the primitive cell that was calculated, which isn't always the one printed. An atom's neighbours are those within 1.2 times the distance of its nearest, with each distance scaled by the two atoms' covalent radii, and any within the sum of those radii.

## Exchanges

The energy in eV to exchange two atoms and relax, from the cheapest to the dearest exchange tried:
In S1, in a cell of 48 atoms: V with Cr, 0.00 to 0.08; V with Ge, 0.19 to 2.27; Cr with Ge, 0.33 to 2.06.
In S22, in a cell of 48 atoms: V with Cr, -0.01 to 0.08; V with Ge, 0.36 to 2.50; Cr with Ge, 0.23 to 1.85.
In S56, in a cell of 48 atoms: V with Cr, 0.02 to 0.07; V with Ge, 0.25 to 2.40; Cr with Ge, 0.40 to 1.83.

## Framework F1

Framework F1 was taken from state S1. In its cell of 48 atoms, V, Cr and Ge share sites, which gives 420 arrangements. With the shared sites taken as alike it has space group P1, and 1 symmetry operations map the cell on itself. Symmetry leaves 420 distinct ones, and all were relaxed. In 71 the atoms left the framework as they relaxed.

At 300 K, kT = 0.02585 eV. For F1, the 10 largest terms g exp(−ΔE/kT), with ΔE in eV for the cell of 48 atoms above its lowest ordering, and g the number of arrangements that an ordering stands for:
1 × exp(−0.0000/0.02585) = 1
1 × exp(−0.0065/0.02585) = 0.7783
1 × exp(−0.0235/0.02585) = 0.4026
1 × exp(−0.0236/0.02585) = 0.4011
1 × exp(−0.0252/0.02585) = 0.378
1 × exp(−0.0262/0.02585) = 0.3628
1 × exp(−0.0524/0.02585) = 0.1317
1 × exp(−0.0542/0.02585) = 0.1227
1 × exp(−0.0610/0.02585) = 0.09443
1 × exp(−0.0670/0.02585) = 0.07501
The other 410 orderings add 0.1322.
Z = 3.879, so F = −kT ln Z = -0.0350 eV for the cell, or -0.73 meV/atom. The mean ΔE is 0.0208 eV, so S = ln Z + ⟨ΔE⟩/kT = 1.356 + 0.805 = 2.161 k for the cell, against ln 420 = 6.040 k for a random arrangement.

The lowest ordering of F1:
P1; a 5.338, b 9.444, c 14.244, α 106.8, β 93.7, γ 105.3
V 0.677 0.039 0.729
V 0.698 0.042 0.110
V 0.396 0.489 0.757
V 0.202 0.995 0.284
Cr 0.462 0.492 0.104
Cr 0.413 0.588 0.434
Ge 0.047 0.817 0.578
Ge 0.941 0.516 0.943
F 0.586 0.856 0.031
F 0.224 0.582 0.041
F 0.740 0.586 0.035
F 0.929 0.110 0.045
F 0.461 0.107 0.066
F 0.855 0.338 0.961
F 0.216 0.667 0.540
F 0.503 0.773 0.434
F 0.134 0.523 0.351
F 0.730 0.664 0.537
F 0.875 0.965 0.617
F 0.594 0.520 0.347
F 0.370 0.348 0.994
F 0.481 0.095 0.810
F 0.216 0.415 0.161
F 0.744 0.196 0.686
F 0.555 0.673 0.185
F 0.955 0.093 0.809
F 0.682 0.425 0.156
F 0.056 0.798 0.694
F 0.650 0.442 0.845
F 0.810 0.194 0.219
F 0.446 0.956 0.190
F 0.140 0.441 0.849
F 0.023 0.690 0.922
F 0.947 0.958 0.167
F 0.800 0.323 0.433
F 0.799 0.285 0.522
F 0.040 0.838 0.463
F 0.354 0.439 0.481
F 0.584 0.847 0.719
F 0.369 0.968 0.619
F 0.102 0.796 0.251
F 0.497 0.666 0.845
F 0.964 0.028 0.354
F 0.629 0.519 0.685
F 0.308 0.180 0.276
F 0.294 0.289 0.710
F 0.437 0.024 0.379
F 0.155 0.518 0.689
V has 6 F at 1.68–2.02 Å; Cr has 6 F at 1.68–2.00 Å; Ge has 6 F at 1.70–1.85 Å.
Volume 13.65 Å³/atom. Energy 0.0 meV/atom.

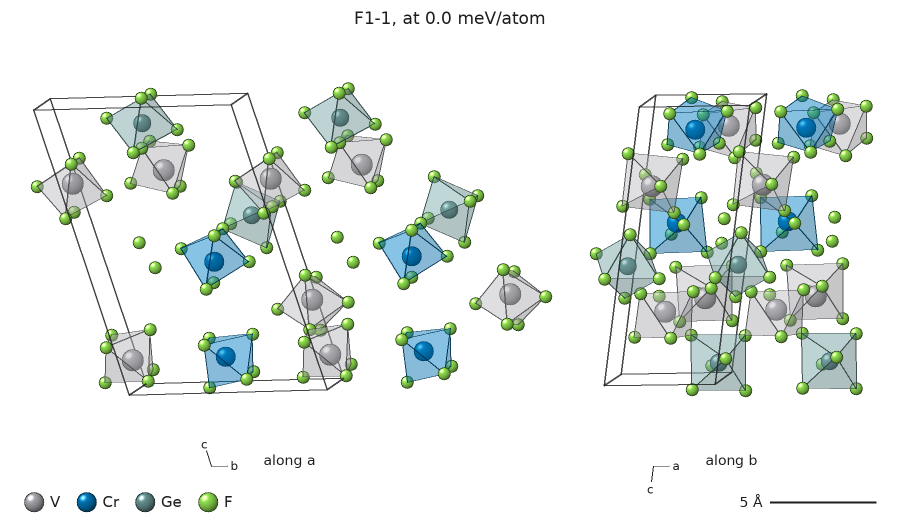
F1-1, at 0.0 meV/atom, seen along a (left) and along b (right), with its conventional cell outlined. Polyhedra are drawn round V, Cr and Ge.

The special quasirandom structure of F1, relaxed:
P1; a 5.297, b 9.291, c 15.510, α 73.8, β 89.4, γ 74.1
V 0.637 0.377 0.886
V 0.968 0.818 0.474
V 0.553 0.540 0.237
V 0.607 0.522 0.547
Cr 0.841 0.952 0.744
Cr 0.033 0.592 0.068
Ge 0.280 0.041 0.203
Ge 0.273 0.103 0.867
F 0.320 0.964 0.968
F 0.767 0.681 0.993
F 0.238 0.668 0.995
F 0.000 0.231 0.911
F 0.515 0.187 0.907
F 0.112 0.417 0.046
F 0.805 0.653 0.470
F 0.546 0.664 0.603
F 0.889 0.409 0.608
F 0.302 0.666 0.468
F 0.134 0.949 0.478
F 0.402 0.424 0.605
F 0.654 0.329 0.001
F 0.462 0.084 0.117
F 0.677 0.359 0.780
F 0.188 0.191 0.248
F 0.767 0.529 0.869
F 0.010 0.005 0.169
F 0.317 0.484 0.868
F 0.957 0.852 0.359
F 0.328 0.488 0.158
F 0.226 0.246 0.767
F 0.540 0.975 0.822
F 0.816 0.491 0.153
F 0.966 0.726 0.126
F 0.031 0.021 0.828
F 0.226 0.266 0.493
F 0.214 0.257 0.404
F 0.019 0.720 0.587
F 0.647 0.432 0.463
F 0.454 0.887 0.286
F 0.664 0.936 0.479
F 0.953 0.779 0.823
F 0.462 0.723 0.158
F 0.105 0.933 0.681
F 0.298 0.581 0.301
F 0.711 0.146 0.698
F 0.646 0.341 0.285
F 0.663 0.894 0.677
F 0.781 0.579 0.296
V has 6 F at 1.69–2.00 Å; Cr has 6 F at 1.68–1.99 Å; Ge has 4 or 6 F at 1.67–1.86 Å.
Volume 14.65 Å³/atom. Energy +11.2 meV/atom.

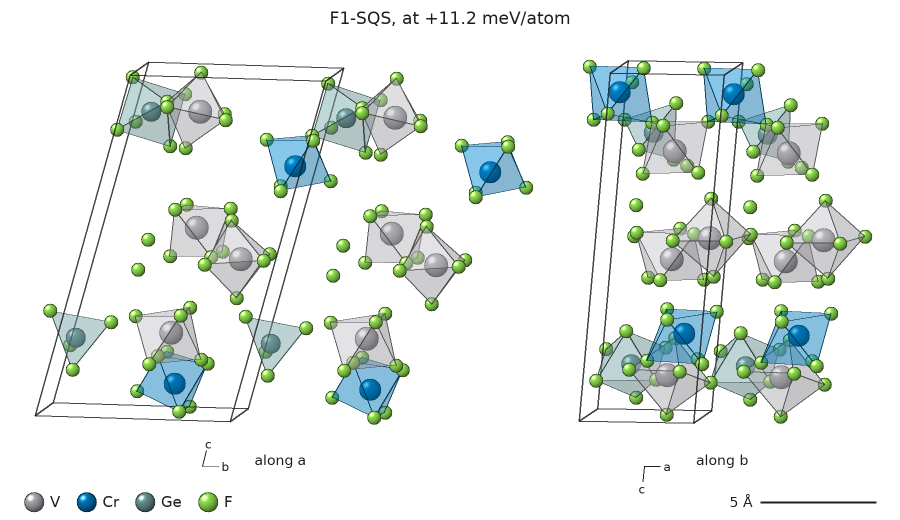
F1-SQS, at +11.2 meV/atom, seen along a (left) and along b (right), with its conventional cell outlined. Polyhedra are drawn round V, Cr and Ge.

## Framework F2

Framework F2 was taken from state S22. In its cell of 48 atoms, V, Cr and Ge share sites, which gives 420 arrangements. With the shared sites taken as alike it has space group Cm, and 2 symmetry operations map the cell on itself. Symmetry leaves 420 distinct ones, and all were relaxed. In 100 the atoms left the framework as they relaxed.

At 300 K, kT = 0.02585 eV. For F2, the 10 largest terms g exp(−ΔE/kT), with ΔE in eV for the cell of 48 atoms above its lowest ordering, and g the number of arrangements that an ordering stands for:
1 × exp(−0.0000/0.02585) = 1
1 × exp(−0.0109/0.02585) = 0.6549
1 × exp(−0.0159/0.02585) = 0.5409
1 × exp(−0.0286/0.02585) = 0.3313
1 × exp(−0.0335/0.02585) = 0.2736
1 × exp(−0.0365/0.02585) = 0.2434
1 × exp(−0.0389/0.02585) = 0.2223
1 × exp(−0.0432/0.02585) = 0.1884
1 × exp(−0.0494/0.02585) = 0.1477
1 × exp(−0.0553/0.02585) = 0.1178
The other 410 orderings add 0.1577.
Z = 3.878, so F = −kT ln Z = -0.0350 eV for the cell, or -0.73 meV/atom. The mean ΔE is 0.0225 eV, so S = ln Z + ⟨ΔE⟩/kT = 1.355 + 0.869 = 2.225 k for the cell, against ln 420 = 6.040 k for a random arrangement.

At 900 K, kT = 0.07756 eV. For F2, the 10 largest terms g exp(−ΔE/kT), with ΔE in eV for the cell of 48 atoms above its lowest ordering, and g the number of arrangements that an ordering stands for:
1 × exp(−0.0000/0.07756) = 1
1 × exp(−0.0109/0.07756) = 0.8684
1 × exp(−0.0159/0.07756) = 0.8148
1 × exp(−0.0286/0.07756) = 0.6919
1 × exp(−0.0335/0.07756) = 0.6492
1 × exp(−0.0365/0.07756) = 0.6244
1 × exp(−0.0389/0.07756) = 0.6057
1 × exp(−0.0432/0.07756) = 0.5733
1 × exp(−0.0494/0.07756) = 0.5286
1 × exp(−0.0553/0.07756) = 0.4902
The other 410 orderings add 2.676.
Z = 9.522, so F = −kT ln Z = -0.1748 eV for the cell, or -3.64 meV/atom. The mean ΔE is 0.0702 eV, so S = ln Z + ⟨ΔE⟩/kT = 2.254 + 0.905 = 3.158 k for the cell, against ln 420 = 6.040 k for a random arrangement.

For F2 against temperature: the mean energy and the free energy of the arrangements (meV/atom above the lowest state, without vibrations), their entropy and heat capacity (k per atom), the lowest ordering's share, and the Warren–Cowley parameters of nearest shared sites (V-Cr, V-Ge, Cr-Ge), which are negative where unlike neighbours are commoner than by chance. Where the atoms' sizes differ much, that shell can miss the longer bonds, and since the parameters are normalised by the overall composition they can then pass their usual bounds. An ordering's symmetry copies count as arrangements here. A random arrangement's entropy is 0.126 k per atom.
100 K: E +2.0, F +1.8, S 0.023, C 0.025, lowest 65%, α 0.91 -0.69 -2.01
200 K: E +2.2, F +1.5, S 0.039, C 0.020, lowest 37%, α 0.80 -0.80 -1.80
300 K: E +2.3, F +1.1, S 0.046, C 0.014, lowest 26%, α 0.74 -0.86 -1.68
450 K: E +2.5, F +0.5, S 0.052, C 0.014, lowest 18%, α 0.69 -0.91 -1.56
600 K: E +2.7, F -0.2, S 0.056, C 0.018, lowest 15%, α 0.65 -0.93 -1.48
750 K: E +3.0, F -1.0, S 0.061, C 0.024, lowest 12%, α 0.61 -0.92 -1.40; 1.3% has left the framework
900 K: E +3.3, F -1.8, S 0.066, C 0.028, lowest 10%, α 0.57 -0.90 -1.33; 2.0% has left the framework
1050 K: E +3.7, F -2.7, S 0.070, C 0.031, lowest 9.1%, α 0.53 -0.88 -1.26; 2.6% has left the framework
1200 K: E +4.1, F -3.6, S 0.075, C 0.031, lowest 7.9%, α 0.50 -0.85 -1.20; 3.2% has left the framework
1500 K: E +4.9, F -5.6, S 0.081, C 0.029, lowest 6.2%, α 0.43 -0.79 -1.09; 4.3% has left the framework
1800 K: E +5.6, F -7.8, S 0.086, C 0.026, lowest 5.0%, α 0.38 -0.73 -1.00; 5.1% has left the framework

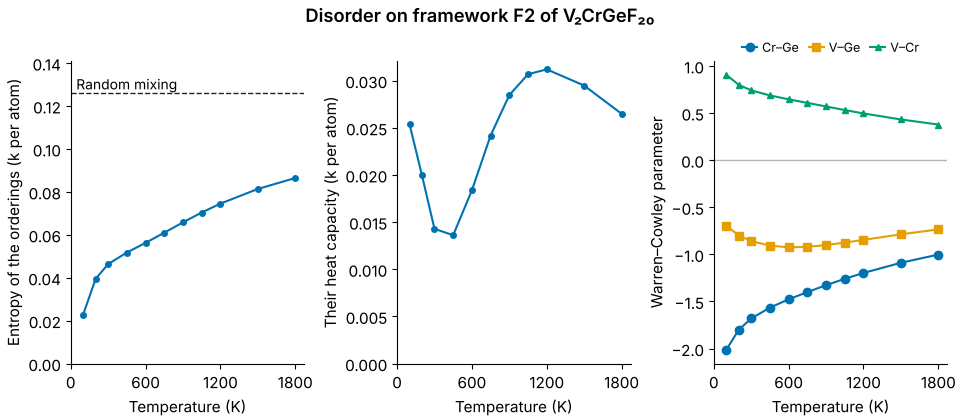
The orderings of framework F2 in equilibrium, without vibrations. Their entropy is 0.046 k per atom at 300 K and 0.066 at 900 K, against 0.126 for random mixing. A negative Warren–Cowley parameter means that unlike neighbours are commoner than by chance.

The lowest ordering of F2:
P1; a 5.368, b 10.701, c 12.906, α 69.1, β 78.0, γ 90.0
V 0.153 0.956 0.697
V 0.944 0.593 0.113
V 0.469 0.034 0.060
V 0.860 0.936 0.279
Cr 0.101 0.440 0.800
Cr 0.291 0.404 0.419
Ge 0.724 0.183 0.555
Ge 0.527 0.525 0.947
F 0.749 0.118 0.975
F 0.228 0.495 0.057
F 0.717 0.495 0.057
F 0.277 0.118 0.974
F 0.493 0.899 0.016
F 0.538 0.692 0.926
F 0.704 0.320 0.594
F 0.356 0.390 0.290
F 0.533 0.520 0.393
F 0.914 0.104 0.662
F 0.743 0.046 0.516
F 0.076 0.521 0.393
F 0.014 0.700 0.973
F 0.225 0.003 0.552
F 0.158 0.665 0.158
F 0.904 0.844 0.724
F 0.888 0.443 0.225
F 0.375 0.845 0.724
F 0.685 0.665 0.158
F 0.427 0.104 0.662
F 0.824 0.553 0.838
F 0.163 0.923 0.167
F 0.667 0.923 0.168
F 0.162 0.575 0.676
F 0.515 0.358 0.970
F 0.422 0.119 0.152
F 0.710 0.581 0.582
F 0.712 0.714 0.577
F 0.019 0.261 0.448
F 0.220 0.355 0.562
F 0.090 0.980 0.824
F 0.535 0.261 0.448
F 0.902 0.104 0.194
F 0.340 0.553 0.838
F 0.055 0.944 0.364
F 0.030 0.357 0.941
F 0.840 0.764 0.318
F 0.888 0.352 0.767
F 0.581 0.944 0.365
F 0.346 0.352 0.767
V has 6 F at 1.68–2.03 Å; Cr has 6 F at 1.68–2.01 Å; Ge has 6 F at 1.71–1.85 Å.
Volume 14.07 Å³/atom. Energy +1.8 meV/atom.

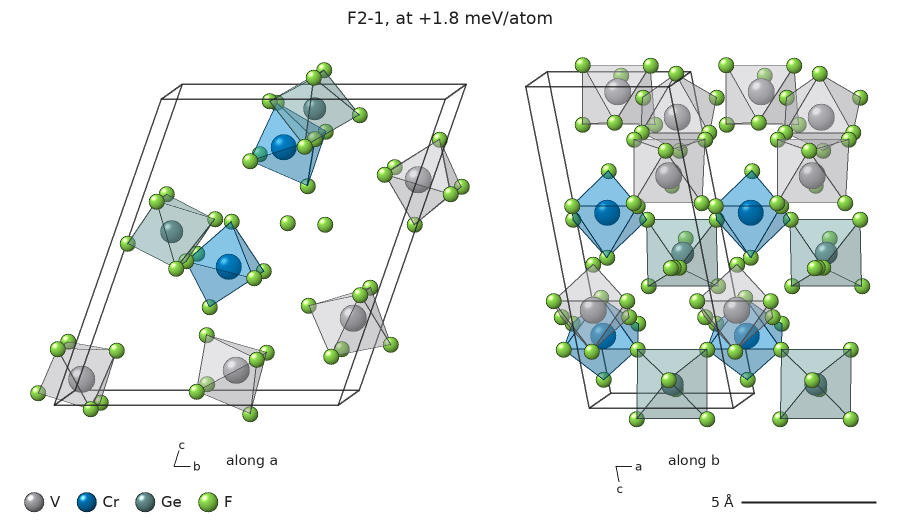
F2-1, at +1.8 meV/atom, seen along a (left) and along b (right), with its conventional cell outlined. Polyhedra are drawn round V, Cr and Ge.

The special quasirandom structure of F2, relaxed:
P1; a 5.315, b 12.710, c 12.783, α 119.2, β 93.8, γ 95.7
V 0.856 0.922 0.196
V 0.563 0.993 0.971
V 0.301 0.590 0.117
V 0.528 0.002 0.540
Cr 0.785 0.455 0.216
Cr 0.104 0.162 0.759
Ge 0.158 0.319 0.429
Ge 0.658 0.620 0.723
F 0.648 0.149 0.038
F 0.724 0.900 0.463
F 0.248 0.908 0.467
F 0.858 0.976 0.919
F 0.822 0.027 0.142
F 0.540 0.071 0.452
F 0.774 0.393 0.064
F 0.343 0.734 0.243
F 0.022 0.602 0.053
F 0.502 0.379 0.215
F 0.826 0.562 0.364
F 0.492 0.630 0.036
F 0.034 0.035 0.324
F 0.230 0.466 0.468
F 0.534 0.903 0.192
F 0.269 0.303 0.546
F 0.875 0.816 0.242
F 0.840 0.275 0.400
F 0.006 0.839 0.076
F 0.956 0.355 0.231
F 0.337 0.130 0.637
F 0.548 0.843 0.947
F 0.348 0.018 0.073
F 0.135 0.300 0.768
F 0.547 0.976 0.660
F 0.370 0.963 0.847
F 0.683 0.400 0.856
F 0.648 0.379 0.737
F 0.600 0.574 0.201
F 0.283 0.435 0.026
F 0.293 0.231 0.307
F 0.108 0.547 0.218
F 0.683 0.739 0.699
F 0.824 0.126 0.633
F 0.357 0.586 0.742
F 0.060 0.009 0.697
F 0.859 0.649 0.844
F 0.357 0.192 0.864
F 0.737 0.500 0.601
F 0.893 0.190 0.861
V has 5 or 6 F at 1.68–1.95 Å, not counting any longer bonds; Cr has 6 F at 1.69–1.97 Å; Ge has 4 F at 1.67–1.68 Å.
Volume 15.48 Å³/atom. Energy +18.8 meV/atom.

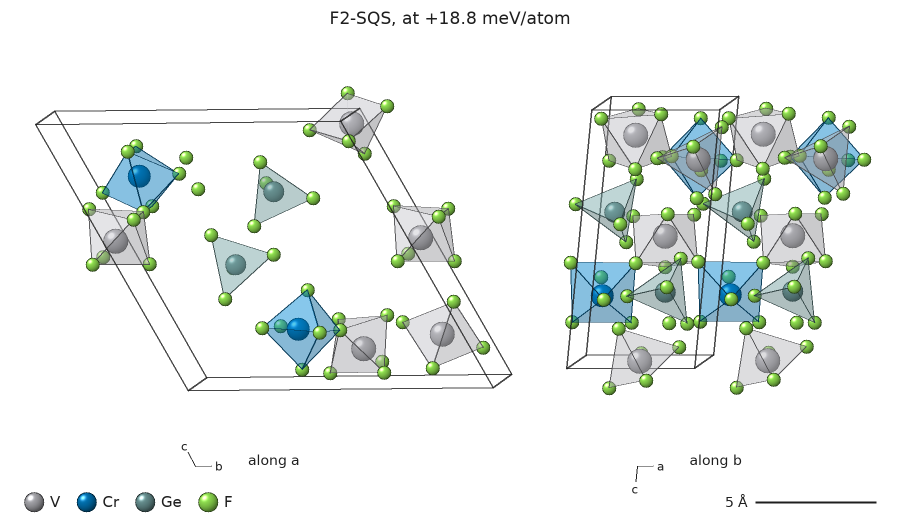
F2-SQS, at +18.8 meV/atom, seen along a (left) and along b (right), with its conventional cell outlined. Polyhedra are drawn round V, Cr and Ge.

## Framework F3

Framework F3 was taken from state S56. In its cell of 48 atoms, V, Cr and Ge share sites, which gives 420 arrangements. With the shared sites taken as alike it has space group Cm, and 2 symmetry operations map the cell on itself. Symmetry leaves 420 distinct ones, and all were relaxed. In 124 the atoms left the framework as they relaxed.

At 300 K, kT = 0.02585 eV. For F3, the 10 largest terms g exp(−ΔE/kT), with ΔE in eV for the cell of 48 atoms above its lowest ordering, and g the number of arrangements that an ordering stands for:
1 × exp(−0.0000/0.02585) = 1
1 × exp(−0.0202/0.02585) = 0.4585
1 × exp(−0.0230/0.02585) = 0.4102
1 × exp(−0.0311/0.02585) = 0.3002
1 × exp(−0.0321/0.02585) = 0.2893
1 × exp(−0.0434/0.02585) = 0.1863
1 × exp(−0.0480/0.02585) = 0.1559
1 × exp(−0.0534/0.02585) = 0.1269
1 × exp(−0.0557/0.02585) = 0.1158
1 × exp(−0.0559/0.02585) = 0.1152
The other 410 orderings add 0.2308.
Z = 3.389, so F = −kT ln Z = -0.0316 eV for the cell, or -0.66 meV/atom. The mean ΔE is 0.0268 eV, so S = ln Z + ⟨ΔE⟩/kT = 1.221 + 1.037 = 2.257 k for the cell, against ln 420 = 6.040 k for a random arrangement.

At 900 K, kT = 0.07756 eV. For F3, the 10 largest terms g exp(−ΔE/kT), with ΔE in eV for the cell of 48 atoms above its lowest ordering, and g the number of arrangements that an ordering stands for:
1 × exp(−0.0000/0.07756) = 1
1 × exp(−0.0202/0.07756) = 0.7711
1 × exp(−0.0230/0.07756) = 0.743
1 × exp(−0.0311/0.07756) = 0.6696
1 × exp(−0.0321/0.07756) = 0.6614
1 × exp(−0.0434/0.07756) = 0.5711
1 × exp(−0.0480/0.07756) = 0.5382
1 × exp(−0.0534/0.07756) = 0.5025
1 × exp(−0.0557/0.07756) = 0.4875
1 × exp(−0.0559/0.07756) = 0.4866
The other 410 orderings add 3.59.
Z = 10.02, so F = −kT ln Z = -0.1787 eV for the cell, or -3.72 meV/atom. The mean ΔE is 0.0806 eV, so S = ln Z + ⟨ΔE⟩/kT = 2.305 + 1.040 = 3.344 k for the cell, against ln 420 = 6.040 k for a random arrangement.

For F3 against temperature: the mean energy and the free energy of the arrangements (meV/atom above the lowest state, without vibrations), their entropy and heat capacity (k per atom), the lowest ordering's share, and the Warren–Cowley parameters of nearest shared sites (V-Cr, V-Ge, Cr-Ge), which are negative where unlike neighbours are commoner than by chance. Where the atoms' sizes differ much, that shell can miss the longer bonds, and since the parameters are normalised by the overall composition they can then pass their usual bounds. An ordering's symmetry copies count as arrangements here. A random arrangement's entropy is 0.126 k per atom.
100 K: E +3.2, F +3.1, S 0.016, C 0.032, lowest 81%, α 0.96 -0.64 -2.13
200 K: E +3.5, F +2.9, S 0.038, C 0.026, lowest 45%, α 0.83 -0.77 -1.87
300 K: E +3.7, F +2.5, S 0.047, C 0.018, lowest 30%, α 0.75 -0.85 -1.70
450 K: E +3.9, F +1.8, S 0.054, C 0.018, lowest 20%, α 0.68 -0.91 -1.54; 2.4% has left the framework
600 K: E +4.2, F +1.1, S 0.060, C 0.021, lowest 15%, α 0.62 -0.93 -1.44; 5.8% has left the framework
750 K: E +4.5, F +0.3, S 0.065, C 0.025, lowest 12%, α 0.58 -0.92 -1.35; 10% has left the framework
900 K: E +4.8, F -0.6, S 0.070, C 0.028, lowest 10%, α 0.54 -0.90 -1.27; 13% has left the framework
1050 K: E +5.2, F -1.5, S 0.074, C 0.030, lowest 8.5%, α 0.50 -0.88 -1.21; 17% has left the framework
1200 K: E +5.6, F -2.5, S 0.078, C 0.030, lowest 7.3%, α 0.46 -0.85 -1.15; 19% has left the framework
1500 K: E +6.4, F -4.6, S 0.085, C 0.029, lowest 5.6%, α 0.39 -0.79 -1.04; 23% has left the framework
1800 K: E +7.1, F -6.9, S 0.090, C 0.026, lowest 4.5%, α 0.34 -0.73 -0.96; 25% has left the framework

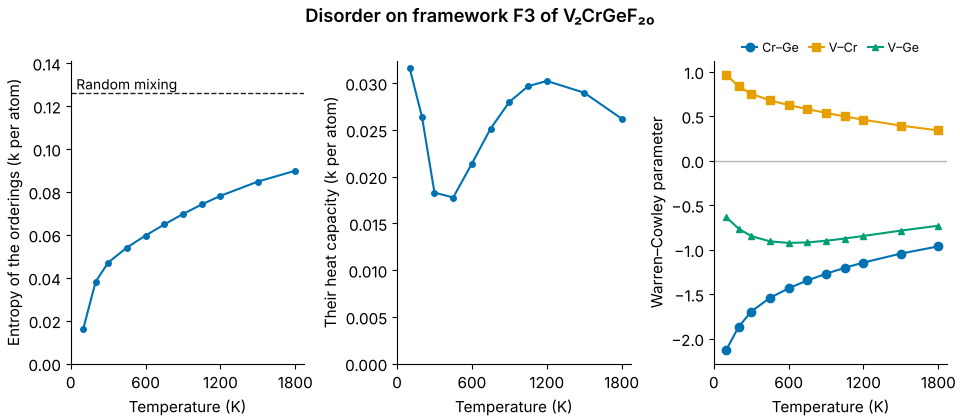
The orderings of framework F3 in equilibrium, without vibrations. Their entropy is 0.047 k per atom at 300 K and 0.070 at 900 K, against 0.126 for random mixing. A negative Warren–Cowley parameter means that unlike neighbours are commoner than by chance; up to 25% of the weight is on orderings that left the framework.

The lowest ordering of F3:
P1; a 5.370, b 10.632, c 12.928, α 107.5, β 101.9, γ 90.1
V 0.869 0.023 0.713
V 0.531 0.025 0.042
V 0.917 0.585 0.808
V 0.116 0.951 0.215
Cr 0.073 0.422 0.122
Cr 0.720 0.603 0.417
Ge 0.287 0.814 0.549
Ge 0.493 0.496 0.962
F 0.472 0.891 0.925
F 0.788 0.522 0.070
F 0.306 0.522 0.070
F 0.746 0.107 0.001
F 0.276 0.107 0.001
F 0.484 0.330 0.944
F 0.303 0.670 0.582
F 0.658 0.625 0.291
F 0.479 0.487 0.393
F 0.097 0.880 0.654
F 0.270 0.957 0.515
F 0.937 0.487 0.393
F 0.006 0.326 0.989
F 0.802 0.024 0.578
F 0.866 0.344 0.169
F 0.128 0.130 0.760
F 0.128 0.562 0.232
F 0.658 0.131 0.760
F 0.326 0.343 0.169
F 0.582 0.880 0.654
F 0.195 0.472 0.855
F 0.599 0.123 0.179
F 0.305 0.925 0.094
F 0.859 0.448 0.692
F 0.503 0.662 0.980
F 0.806 0.925 0.095
F 0.310 0.424 0.597
F 0.314 0.295 0.607
F 0.991 0.745 0.444
F 0.790 0.644 0.557
F 0.921 0.951 0.818
F 0.478 0.745 0.444
F 0.094 0.782 0.172
F 0.685 0.472 0.855
F 0.927 0.972 0.307
F 0.986 0.669 0.946
F 0.113 0.111 0.208
F 0.134 0.667 0.770
F 0.399 0.972 0.307
F 0.663 0.667 0.770
V has 6 F at 1.68–2.03 Å; Cr has 6 F at 1.68–2.00 Å; Ge has 6 F at 1.70–1.85 Å.
Volume 14.32 Å³/atom. Energy +3.1 meV/atom.

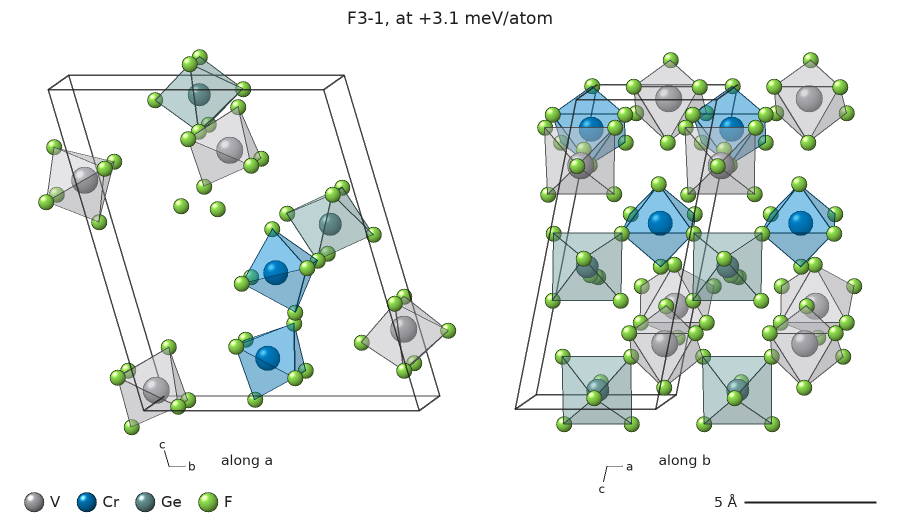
F3-1, at +3.1 meV/atom, seen along a (left) and along b (right), with its conventional cell outlined. Polyhedra are drawn round V, Cr and Ge.

The special quasirandom structure of F3, relaxed:
P1; a 5.348, b 10.298, c 15.205, α 104.9, β 95.9, γ 95.5
V 0.174 0.883 0.204
V 0.912 0.572 0.837
V 0.733 0.198 0.463
V 0.519 0.021 0.031
Cr 0.309 0.419 0.585
Cr 0.445 0.495 0.980
Ge 0.158 0.402 0.209
Ge 0.993 0.039 0.789
F 0.587 0.107 0.148
F 0.668 0.463 0.887
F 0.163 0.472 0.882
F 0.747 0.918 0.050
F 0.291 0.882 0.096
F 0.479 0.656 0.971
F 0.752 0.357 0.445
F 0.333 0.384 0.688
F 0.112 0.541 0.609
F 0.468 0.133 0.385
F 0.722 0.069 0.515
F 0.571 0.536 0.608
F 0.967 0.674 0.948
F 0.074 0.883 0.307
F 0.666 0.647 0.802
F 0.470 0.856 0.243
F 0.859 0.430 0.745
F 0.955 0.752 0.147
F 0.140 0.658 0.796
F 0.942 0.138 0.390
F 0.240 0.525 0.061
F 0.382 0.894 0.936
F 0.236 0.092 0.031
F 0.115 0.566 0.244
F 0.386 0.324 0.952
F 0.686 0.124 0.982
F 0.683 0.575 0.385
F 0.667 0.686 0.347
F 0.522 0.274 0.556
F 0.269 0.395 0.470
F 0.106 0.043 0.213
F 0.016 0.279 0.558
F 0.893 0.189 0.829
F 0.697 0.513 0.062
F 0.893 0.978 0.676
F 0.967 0.321 0.113
F 0.879 0.927 0.843
F 0.463 0.392 0.194
F 0.311 0.057 0.805
F 0.092 0.328 0.292
V has 5 or 6 F at 1.68–1.98 Å, not counting any longer bonds; Cr has 6 F at 1.69–1.96 Å; Ge has 4 F at 1.67–1.68 Å.
Volume 16.64 Å³/atom. Energy +20.6 meV/atom.

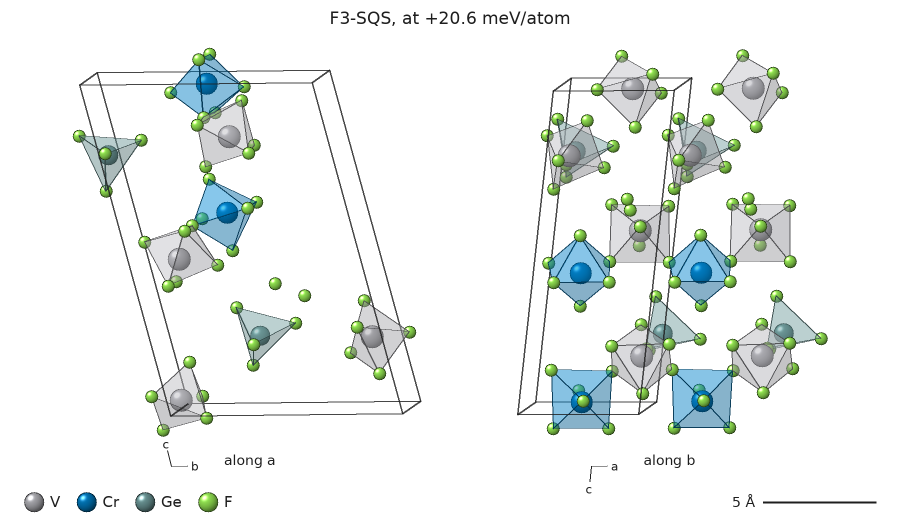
F3-SQS, at +20.6 meV/atom, seen along a (left) and along b (right), with its conventional cell outlined. Polyhedra are drawn round V, Cr and Ge.

## Competing phases

130 phases of these elements were relaxed in the same potential. They are known or predicted structures, some with an element swapped. The lowest mixture of them with the composition V2CrGeF20, by shares of the atoms, with formation energies in eV per atom:
0.2500 of CrF5 (Pbcm), -2.0428
0.5000 of VF5 (Pnma), -2.5727
0.2083 of GeF4 (I-43m), -2.5326
0.0417 of F2 (Cmce), -0.0002
The mixture's formation energy is -2.3247 and that of the lowest state of V2CrGeF20 is -2.3245 eV per atom, so the crystal lies 0.2 meV/atom above the mixture at 0 K, without zero-point energy. At 0 K in this potential, V2CrGeF20 is unstable against decomposition into CrF5, VF5, GeF4 and F2. A competing phase that the list lacks would raise that height.

Other phases, with the space group that each started in, its formation energy in eV per atom and its height in meV per atom above that mixture's plane:
F2 (C2/c) 0.000, 0
F2 (C2/m) 0.000, 0
VF5 (Pnma) -2.572, +1
VF5 (P212121) -2.571, +2
CrF5 (Pnma) -2.039, +4
CrF5 (P212121) -2.038, +5
CrF5 (P21) -2.034, +8
GeF4 (Cmce) -2.508, +25
CrF4 (C2/c) -2.418, +34
CrF4 (P212121) -2.416, +35
GeF4 (I4/mmm) -2.491, +42
CrF4 (P42/mnm) -2.408, +43
CrF4 (I41/a) -2.407, +44
CrF6 (R-3) -1.706, +45
CrF6 (Pnma) -1.706, +45
VF5 (Pnma) -2.515, +58
CrF6 (Im-3m) -1.679, +72
Cr2F7 (P21) -2.637, +87
Cr2F7 (Imma) -2.610, +114
CrF3 (R-3c) -2.918, +146
CrF3 (Pnma) -2.913, +151
CrF3 (P4/mbm) -2.895, +169
V2F9 (P63/mcm) -2.622, +184
V2F9 (P63/mcm) -2.613, +194
Cr2F7 (C2/c) -2.530, +194
VF4 (P21/c) -2.841, +246
VF4 (P21/c) -2.824, +263
VF4 (Pnma) -2.821, +266
VF4 (P21/c) -2.806, +281
VCrF6 (R-3) -3.025, +436
VCrF6 (Fm-3m) -2.999, +462
V2F7 (Imma) -2.962, +468
V2F7 (C2/c) -2.878, +552
V2F7 (C2/c) -2.861, +569
Cr2F5 (C2/c) -2.794, +707
VF3 (C2/c) -3.130, +729
VF3 (R-3c) -3.129, +730
VF3 (Pnma) -3.127, +732
GeF3 (P-1) -2.391, +775
GeF3 (Fm-3m) -2.380, +785
GeF3 (P42/mcm) -2.363, +803
Ge3F8 (P21/c) -2.360, +1093
VCrF5 (C2/c) -2.861, +1095
VGeF5 (C2/c) -2.672, +1342
V2F5 (C2/c) -2.980, +1430
Ge5F12 (P21/c) -2.286, +1438
CrF2 (P21/c) -2.639, +1446
CrF2 (Pbcn) -2.631, +1455
CrF2 (P42/mnm) -2.607, +1478
Ge7F16 (Cc) -2.249, +1605
CrGeF4 (Pmn21) -2.377, +1776
CrGe2F6 (P-1) -2.314, +1862
GeF2 (P212121) -2.139, +2081
GeF2 (P41212) -2.139, +2082
GeF2 (Pnma) -2.135, +2085
VF2 (P42/mnm) -2.909, +2236
VF2 (Pbcn) -2.897, +2248
Cr3Ge (Pm-3n) -0.123, +12234
Cr (Im-3m) 0.000, +12255
Cr5Ge3 (I4/mcm) -0.023, +12385
Cr (Pm-3n) 0.131, +12387
Cr5Ge3 (P63/mcm) -0.002, +12405
Cr11Ge8 (Pnma) -0.016, +12411
Cr3Ge (Fm-3m) 0.055, +12412
CrGe (P213) -0.009, +12450
VCr5Ge2 (P-4m2) -0.170, +12585
VCr8 (I4/mmm) -0.010, +12599
Cr (Cmcm) 0.366, +12622
VCr7 (I4/mmm) -0.007, +12646
Ge (Fd-3m) 0.000, +12662
Ge (P63/mmc) 0.008, +12670
V2Cr13 (P-1) -0.009, +12670
Ge (P63/mmc) 0.018, +12680
VCr5 (Cmmm) -0.010, +12775
V3Cr13 (Amm2) -0.009, +12842
VCr2Ge (Ama2) -0.216, +12936
VCr3 (Fm-3m) -0.002, +13048
VCr2Ge (Fm-3m) -0.073, +13079
V3Cr7 (C2/m) -0.004, +13205
V5Cr5Ge6 (Cm) -0.189, +13212
V3Cr3Ge2 (R32) -0.258, +13291
VCr2 (I4/mmm) -0.015, +13300
VGe2 (P6222) -0.186, +13400
VGe2 (P6422) -0.186, +13400
V3Cr5 (P4/mmm) -0.011, +13436
V2Cr3 (I4/mmm) -0.009, +13519
V3Cr4 (R-3) 0.003, +13621
V2CrGe (P42/mmc) -0.295, +13652
V4Cr5 (I4/mmm) 0.003, +13671
VGe (P213) -0.299, +13749
V6Ge5 (Ibam) -0.339, +13836
VCr (Pm-3m) 0.007, +13852
VCr (Cmmm) 0.019, +13864
V11Ge8 (Pnma) -0.391, +13876
V10Ge7 (P-31m) -0.371, +13922
V5Ge3 (I4/mcm) -0.415, +13980
V5CrGe2 (P-4m2) -0.329, +14016
V5Ge3 (P63/mcm) -0.373, +14022
V5Cr4 (I4/mmm) 0.003, +14024
V4Cr3 (Cm) 0.008, +14081
V3Cr2 (I4/mmm) 0.009, +14172
V5Cr3 (P4/mmm) 0.008, +14251
V3Ge (Pm-3n) -0.367, +14374
V12CrGe3 (Pmmm) -0.262, +14454
V6CrGe (Pm-3) -0.143, +14547
V3Cr (Immm) 0.013, +14654
V3Cr (Fm-3m) 0.031, +14671
V5Ge (Cmmm) -0.195, +14778
V4Cr (R-3m) 0.018, +14818
V13Cr3 (Amm2) 0.017, +14855
V7Ge (Pm-3) -0.177, +14912
V5Cr (Cmmm) 0.015, +14920
V7Ge (I4/mmm) -0.135, +14953
V7Cr (I4/mmm) 0.017, +15054
V8Cr (I4/mmm) 0.011, +15092
V11Cr (Cmmm) 0.011, +15181
V12Cr (I4/m) 0.007, +15198
V15Cr (Cmmm) 0.009, +15245
V (Im-3m) 0.000, +15435
V (Fm-3m) 0.234, +15669
V (P63/mmc) 0.262, +15697

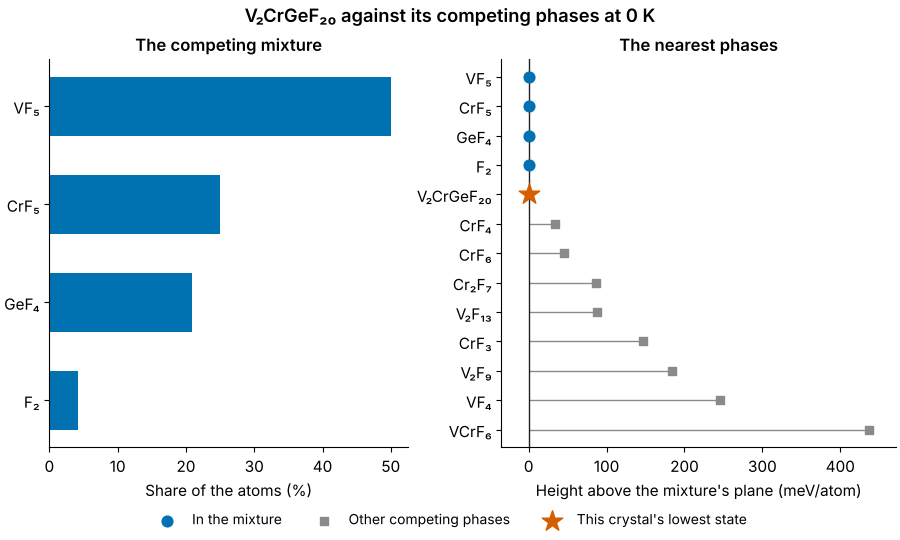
At 0 K the lowest state of V2CrGeF20 lies 0.2 meV/atom above the lowest mixture of the competing phases that were tried, which by shares of the atoms is 50% VF5, 25% CrF5, 21% GeF4 and 4.2% F2. On the right, the lowest form of each nearby phase is set against a plane through the mixture's energies.

## The polymorphs against temperature

A polymorph is one ordered structure, or one framework with all its orderings, and states of nearly the same structure count as one. Its free energy is its static energy, with the free energy of its own orderings if it has any, plus harmonic vibrations, which for a framework are interpolated between those of up to three orderings. The symmetry copies of a framework's lowest ordering don't count as entropy in it, though some may remain where its symmetry wasn't found. Polymorphs don't mix: at each temperature the crystal takes the one of lowest free energy. The harmonic estimate flatters floppy frameworks, above all when hot, and knows nothing of melting. Orderings are worked out for only a few frameworks at most, so any other polymorph has no entropy of mixing, and its free energy is an upper bound.

The polymorphs in order of free energy at 300 K, with the space group (at a tolerance of its own, so it can differ from the other tables') and the volume in Å³/atom of the lowest state, and the energy in meV per atom above the products: static, and then the free energy at 100, 300, 600 and 900 K:
F1, P1, 13.65: +0.2; +3.4, +17.8, +112.6, +216.2 (orderings of one framework)
S339, P1, 14.55: +9.2; +9.2, +18.7, +105.7, +203.2 (soft modes, so its free energy is rough)
F2, P1, 14.07: +2.0; +5.2, +18.9, +112.0, +214.6 (orderings of one framework)
S168, P1, 14.00: +5.4; +7.0, +19.0, +109.9, +211.4
F3, P1, 14.32: +3.3; +6.1, +19.6, +113.0, +215.3 (orderings of one framework)
S335, P1, 14.29: +9.0; +9.5, +19.7, +107.7, +206.4 (soft modes, so its free energy is rough)
S374, P1, 14.29: +10.3; +10.3, +19.8, +106.7, +204.3 (soft modes, so its free energy is rough)
S488, P1, 13.74: +12.9; +11.6, +20.0, +104.9, +200.3 (soft modes, so its free energy is rough)
S459, P1, 15.21: +12.1; +11.7, +20.2, +105.7, +201.8 (soft modes, so its free energy is rough)
S404, P1, 14.84: +11.1; +11.1, +20.6, +107.5, +205.0 (soft modes, so its free energy is rough)
S268, P1, 14.41: +7.5; +8.8, +20.6, +111.1, +212.2 (soft modes, so its free energy is rough)
S232, P1, 14.00: +6.9; +8.5, +20.9, +112.3, +214.4
S533, P1, 13.79: +14.0; +12.6, +20.9, +105.6, +200.9 (soft modes, so its free energy is rough)
S580, P1, 13.82: +14.9; +13.4, +21.5, +105.8, +200.7 (soft modes, so its free energy is rough)
F1-16, P1, 14.10: +3.2; +6.5, +21.6, +117.7, +222.9 (vibrations borrowed from the most alike state)
S609, P1, 14.11: +15.6; +13.9, +21.8, +105.8, +200.3 (soft modes, so its free energy is rough)
S579, P1, 14.02: +14.9; +13.6, +21.9, +106.6, +201.9 (soft modes, so its free energy is rough)
S639, P1, 14.30: +16.2; +14.4, +21.9, +105.5, +199.5 (soft modes, so its free energy is rough)
S659, P1, 14.01: +16.6; +14.8, +22.2, +105.6, +199.5 (soft modes, so its free energy is rough)
S599, P1, 13.88: +15.5; +14.1, +22.3, +107.0, +202.1 (soft modes, so its free energy is rough)
S636, P1, 14.08: +16.2; +14.7, +22.7, +107.0, +201.9 (soft modes, so its free energy is rough)
S666, P1, 14.07: +16.8; +15.1, +22.8, +106.5, +200.8 (soft modes, so its free energy is rough)
S662, P1, 14.10: +16.7; +15.1, +23.0, +107.1, +201.7 (soft modes, so its free energy is rough)
F3-16, P1, 14.13: +6.4; +9.2, +23.3, +118.0, +221.8 (vibrations borrowed from the most alike state)
F2-16, P1, 13.77: +5.8; +9.0, +23.4, +117.9, +222.0 (vibrations borrowed from the most alike state)
S559, P1, 13.51: +13.6; +14.0, +23.5, +110.0, +207.2 (its lowest state is S515; vibrations borrowed from the most alike state; soft modes, so its free energy is rough)
S411, P1, 12.56: +11.2; +13.1, +27.5, +121.7, +226.4
S492, P-1, 12.44: +13.0; +16.5, +31.9, +128.2, +235.2

Would V2CrGeF20 split into other compounds? At each temperature in K, its lowest polymorph, that polymorph's free energy in meV per atom above the products', so that it splits where this is positive, and the reaction:
0 (static): S1, +0.2; V2CrGeF20 → CrF5 + 2 VF5 + GeF4 + F (as solid F2)
100: F1, +3.4; 2 V2CrGeF20 → 2 CrF5 + 4 VF5 + 2 GeF4 + F2 (gas)
200: F1, +7.1; 2 V2CrGeF20 → 2 CrF5 + 4 VF5 + 2 GeF4 + F2 (gas)
300: F1, +17.8; V2CrGeF20 → 2 VF5 + CrF4 + GeF4 (gas) + F2 (gas)
450: S339, +58.1; 2 V2CrGeF20 → 2 CrF5 (gas) + 4 VF5 (gas) + 2 GeF4 (gas) + F2 (gas)
600: S488, +104.9; V2CrGeF20 → 2 VF5 (gas) + CrF4 (gas) + GeF4 (gas) + F2 (gas)
750: S639, +153.0; V2CrGeF20 → 2 VF5 (gas) + CrF4 (gas) + GeF4 (gas) + F2 (gas)
900: S659, +199.5; V2CrGeF20 → 2 VF5 (gas) + CrF4 (gas) + GeF4 (gas) + F2 (gas)

In this potential, at 100 K V2CrGeF20 is within 5 meV/atom of CrF5, GeF4, VF5 and F2 gas, which is taken as too close to call; at 200 K it is unstable, and would split into CrF5, GeF4, VF5 and F2 gas; at 300 K it is unstable, and would split into CrF4, VF5, F2 gas and GeF4 gas; at 450 K it is unstable, and would split into CrF5 gas, F2 gas, GeF4 gas and VF5 gas; at 600, 750 and 900 K it is unstable, and would split into CrF4 gas, F2 gas, GeF4 gas and VF5 gas. The products are the lowest mixture of the competing phases at each temperature, as ordered harmonic solids or ideal gases at 1 bar. There are no liquids, so a temperature at which a gas appears is rough. They form no solid solutions, which flatters a hot crystal. Nothing here says how fast it would split. CrF5 and VF5 had over 1% of imaginary modes in a small supercell, which were counted as real, so the products' free energy is rough. At 300 K, the form of CrF4 that is used had over 1% of imaginary modes in a small supercell, so the products' free energy is rough.

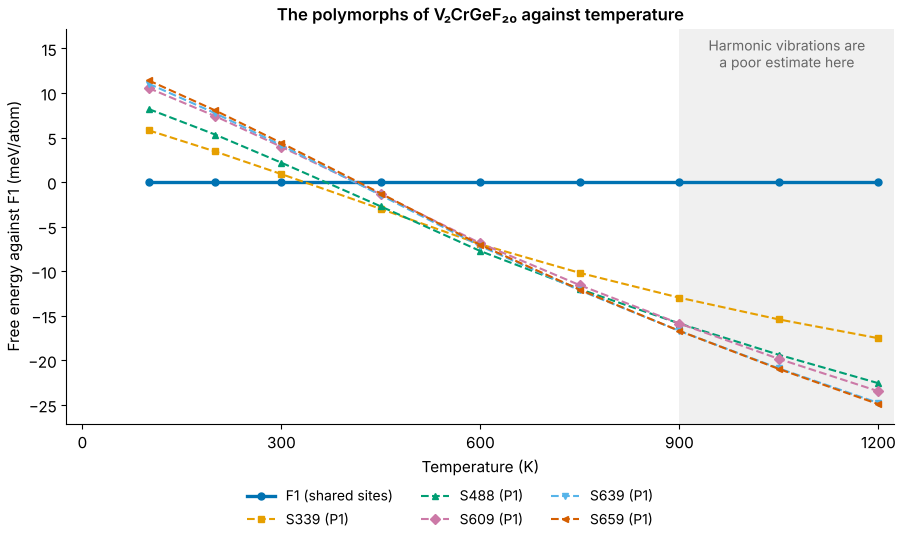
The free energies of the 6 polymorphs that come nearest to the lowest at some temperature up to 900 K, each with harmonic vibrations and any orderings of its own. The lowest is F1 from 100 to 300 K, S339 at 450 K, S488 at 600 K, S639 at 750 K and S659 at 900 K. The next is S339 at 300 K, 0.9 meV/atom higher, and S639 at 900 K, 0.0 meV/atom higher. Dashed lines are rough: S339, S488, S609, S639 and S659 owe much to soft modes, where the harmonic estimate is poor.

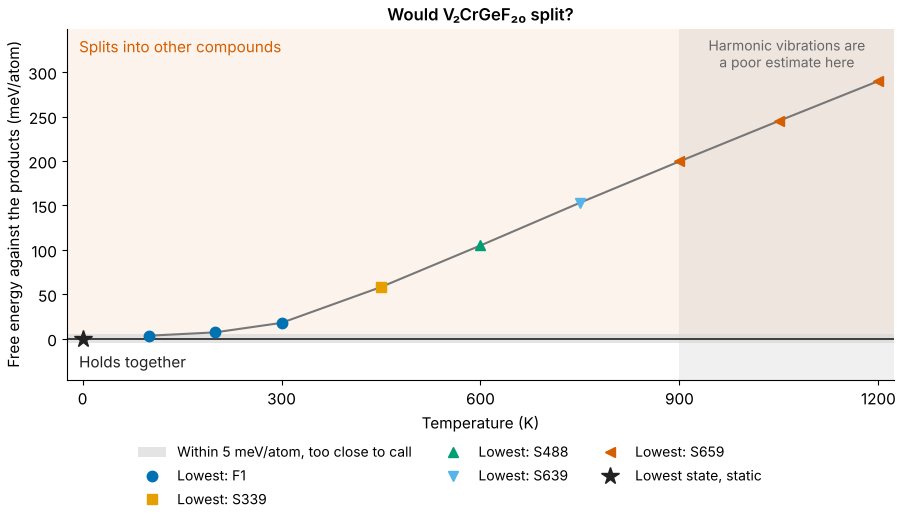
The free energy of the lowest polymorph against the lowest products at each temperature, in the learned potential with harmonic vibrations on both sides. It lies at +17.8 meV/atom at 300 K and +199.5 at 900 K. S339, S488, S639 and S659 owe much to soft modes, where the harmonic estimate is poor. The products are CrF4, VF5, F2 gas and GeF4 gas at 300 K, and CrF4 gas, F2 gas, GeF4 gas and VF5 gas at 900 K. They form no solid solutions, and nothing is allowed to melt.
